# Surface energies, cleavage and equilibrium shape: BaSrV3PbO9, polymorph F1

The nominal charges in BaSrV3PbO9 are Ba +2, Sr +2, V +4, Pb +2 and O -2.

## Set-up

The slabs are cut from F1-79, the ordering of polymorph F1 that stands for the most weight at 300 K, 63%. Miller indices refer to the conventional P4mm cell with a = 5.487, b = 5.487 and c = 23.174 Å, α = 90.0°, β = 90.0° and γ = 90.0°.

A face's energy γ is what it costs to make a unit of its area, found from a slab with two faces: γ = (E_slab − N e_crystal)/2A, where the slab has N atoms and A is the area of one side. It sets which faces a crystal shows, where it cleaves, and how much small particles or thin films pay for their surface.

The many faces and cuts are ranked first in PET-OMat, an open machine-learned potential trained on PBE and PBE+U, with the D3 dispersion correction added. The faces tried are the lattice's densest planes and those whose planes of atoms lie furthest apart. Each is cut between every two planes of atoms, through a plane whose atoms can be shared between the two sides, and along the path that breaks the weakest bonds, which needn't be flat. Every slab has the crystal's own composition. The lowest cuts are relaxed with their middle held, first in their own symmetry and then after a random shake of 0.1 Å.

## The ranking in PET-OMat

| Face | Spacing of lattice planes (Å) | Widest empty space between planes of atoms (Å) | Faces of its kind, with their opposites |
| --- | --- | --- | --- |
| (001) | 23.17 | 1.98 | 2 |
| (100) | 5.49 | 1.36 | 4 |
| (101) | 5.34 | 0.43 | 8 |
| (102) | 4.96 | 0.40 | 8 |
| (103) | 4.47 | 1.03 | 8 |
| (104) | 3.98 | 0.30 | 8 |
| (110) | 3.88 | 1.92 | 4 |
| (111) | 3.83 | 0.31 | 8 |
| (112) | 3.68 | 0.58 | 8 |
| (105) | 3.54 | 0.24 | 8 |
| (116) | 2.74 | 1.23 | 8 |

(116) gave no usable slab, being too large or rejected as below.

For the cuts that were relaxed the program returned the following, with energies in J/m². Each relaxation has at most 90 steps, and a shake is kept only if it gains over 0.02 J/m² and 4%. A result is rejected if an atom moves over 3 Å, atoms come too close, the slab swells by 2.4 Å or its surface energy falls below −0.03 J/m², which may also drop a real reconstruction. Broken bonds are counted for one surface cell, whose area is given. A bond's cutoff is put in the widest gap among that pair's distances in the crystal, between 1.15 and 1.4 times the shortest, which gives 3.50 Å for Ba–O, 3.43 Å for Pb–O, 3.42 Å for Sr–O and 2.40 Å for V–O.

| Face | Atoms | Area (Å²) | Like sides | Broken bonds | Largest move (Å) | As cut | Relaxed | Shaken |
| --- | --- | --- | --- | --- | --- | --- | --- | --- |
| (001) | 60 | 30.1 | no | 2 V–O, 4 Ba–O, 4 Pb–O | 0.48 | 1.149 | 0.960 | 0.790 |
| (001) | 60 | 30.1 | no | 2 V–O, 4 Pb–O, 4 Ba–O | 0.43 | 1.123 | 0.956 | 0.810 |
| (001) | 60 | 30.1 | no | 4 Pb–O, 4 Ba–O, 2 V–O | 0.44 | 1.154 | 0.984 | 0.836 |
| (001) | 60 | 30.1 | no | 4 Ba–O, 2 V–O, 4 Pb–O | 0.32 | 1.157 | 0.973 | 0.868 |
| (001) | 60 | 30.1 | no | 8 Ba–O, 2 V–O | 0.33 | 1.213 | 1.073 | 0.961 |
| (110) | 180 | 179.8 | no | 12 V–O, 16 Ba–O, 16 Pb–O, 16 Sr–O | 0.38 | 1.227 | 1.059 | 1.000 |
| (111) | 180 | 182.3 | no | 20 Ba–O, 16 Sr–O, 14 V–O, 16 Pb–O | 1.76 | 1.472 | 1.041 | 1.041 |
| (111) | 180 | 182.3 | no | 20 Ba–O, 16 Sr–O, 14 V–O, 16 Pb–O | 1.74 | 1.477 | 1.058 | 1.059 |
| (111) | 180 | 182.3 | no | 20 Ba–O, 14 V–O, 16 Sr–O, 16 Pb–O | 1.38 | 1.602 | 1.146 | 1.093 |
| (112) | 180 | 189.6 | no | 17 Sr–O, 16 V–O, 19 Ba–O, 20 Pb–O | 1.96 | 1.770 | 1.098 | 1.079 |
| (112) | 180 | 189.6 | no | 17 Sr–O, 16 V–O, 19 Ba–O, 20 Pb–O | 0.49 | 1.768 | 1.101 | 1.057 |
| (104) | 180 | 175.1 | no | 14 Ba–O, 16 Pb–O, 20 V–O, 14 Sr–O | 1.55 | 2.391 | 1.156 | 1.156 |
| (104) | 180 | 175.1 | no | 14 Pb–O, 16 Ba–O, 20 V–O, 14 Sr–O | 1.51 | 2.395 | 1.193 | 1.175 |
| (112) | 180 | 189.6 | no | 16 V–O, 16 Sr–O, 18 Pb–O, 22 Ba–O | 0.62 | 1.905 | 1.231 | 1.189 |
| (102) | 120 | 140.7 | no | 16 V–O, 12 Sr–O, 12 Pb–O, 12 Ba–O | 1.34 | 2.346 | 1.262 | 1.262 |
| (102) | 120 | 140.7 | no | 16 V–O, 12 Pb–O, 12 Sr–O, 12 Ba–O | 1.40 | 2.339 | 1.265 | 1.265 |
| (101) | 120 | 130.7 | no | 16 Pb–O, 9 Ba–O, 14 V–O, 11 Sr–O | 1.21 | 2.442 | 1.273 | 1.273 |
| (101) | 120 | 130.7 | no | 14 V–O, 16 Pb–O, 8 Sr–O, 12 Ba–O | 1.29 | 2.541 | 1.304 | 1.292 |
| (100) | 120 | 127.2 | no | 16 Pb–O, 12 V–O, 12 Sr–O, 8 Ba–O | 1.73 | 2.625 | 1.353 | 1.343 |
| (105) | 180 | 197.0 | no | 22 V–O, 15 Sr–O, 17 Pb–O, 20 Ba–O | 2.37 | 2.413 | 1.360 | 1.355 |
| (105) | 180 | 197.0 | no | 19 Pb–O, 18 Ba–O, 15 Sr–O, 22 V–O | 1.52 | 2.395 | 1.365 (cut to 40 steps, as more were rejected) | rejected |
| (100) | 120 | 127.2 | no | 12 V–O, 8 Sr–O, 12 Pb–O, 16 Ba–O | 1.50 | 2.658 | 1.379 | 1.334 |
| (112) | 180 | 189.6 | no | 28 Ba–O, 16 V–O, 16 Sr–O, 16 Pb–O | 0.46 | 1.676 | 1.391 | 1.359 |
| (103) | 180 | 156.0 | no | 18 V–O, 12 Sr–O, 12 Pb–O, 12 Ba–O | 0.66 | 2.473 | 1.410 | 1.400 |
| (103) | 180 | 156.0 | no | 18 V–O, 12 Pb–O, 12 Sr–O, 12 Ba–O | 0.50 | 2.461 | 1.470 | 1.453 |
| (103) | 180 | 156.0 | no | 18 V–O, 12 Sr–O, 12 Pb–O, 12 Ba–O | 0.49 | 2.455 | 1.472 | 1.452 |
| (101) | 120 | 130.7 | no | 14 V–O, 12 Pb–O, 8 Sr–O, 16 Ba–O | 1.51 | 2.750 | 1.511 | 1.456 |
| (101) | 120 | 130.7 | no | 14 V–O, 18 Ba–O, 12 Pb–O, 8 Sr–O | 1.34 | 2.751 | 1.570 | 1.570 |
| (102) | 120 | 140.7 | no | 16 V–O, 10 Sr–O, 14 Pb–O, 12 Ba–O | 0.89 | 2.616 | 1.617 | 1.615 |
| (104) | 180 | 175.1 | no | 20 V–O, 20 Ba–O, 12 Pb–O, 12 Sr–O | 1.27 | 2.391 | 1.665 | 1.660 |
| (100) | 120 | 127.2 | no | 12 Pb–O, 12 Sr–O, 12 V–O, 12 Ba–O | 0.79 | 2.821 | 1.673 | 1.673 |

A face's best cut is its lowest, though a tie within 5% goes to one with like sides, and then to the one with fewest atoms. The whole ranking took 8 minutes on a machine with 60 CPU cores.

## The equilibrium shape

By Wulff's construction, the shape of least surface energy for its volume has each face at a distance from the centre in proportion to its γ. A face whose plane lies outside the others' doesn't appear. Where a slab's sides differ, both get their mean energy.

| Face | γ (J/m²) | Share of the area |
| --- | --- | --- |
| (001) | 0.790 | 29% |
| (110) | 1.000 | 25% |
| (111) | 1.041 | 17% |
| (112) | 1.098 | 7% |
| (104) | 1.156 | 16% |
| (102) | 1.262 | 1% |
| (101) | 1.273 | 5% |
| (100) | 1.353 | none |
| (105) | 1.360 | none |
| (103) | 1.410 | none |

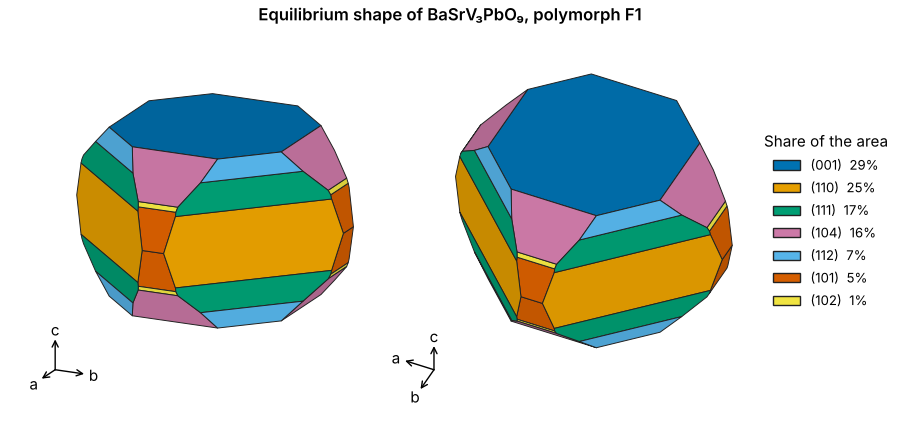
The equilibrium shape by Wulff's construction from PET-OMat's surface energies, seen from two directions. Faces that symmetry makes equal share a colour with their opposites, and the arrows are the cell's edges. It lacks (116), which gave no usable slab.

The mean over the area is Σ share × γ = 0.993 J/m², and the faces' spread about it is 15% of that. With the distances in units of γ, the shape has an area of 16.94 and a volume of 5.61, so its shape factor A/V^(2/3) is 5.37, against (36π)^(1/3) = 4.84 for a sphere. The crystal has 11.63 Å³ an atom, so a particle whose volume is that of a cube of side L has a surface energy per atom of 62.00 meV/Å² × 5.37 × 11.63 Å³/L, which is 77 meV for 5 nm, 19 meV for 20 nm and 4 meV for 100 nm.

## The slabs' thickness

Low cuts are relaxed again in PET-OMat, and then with more repeats and a deeper skin of free atoms. They aren't shaken, so they can lie above the ranking's values. It returned:

| Face | Atoms | Thickness (Å) | Energy (eV) | Crystal's energy per atom (eV) | γ (J/m²) |
| --- | --- | --- | --- | --- | --- |
| (001) | 60 | 21.24 | −435.5011 | −7.318492 | 0.9602 |
| (001) | 120 | 44.41 | −875.0340 | −7.318492 | 0.8475 |
| (001) | 180 | 67.59 | −1314.4827 | −7.318492 | 0.7573 |

## Result

No slab of F1-79 was finished in DFT. In PET-OMat the lowest face is (001) at 0.79 J/m². Its cut breaks 2 V–O bonds, 4 Ba–O bonds and 4 Pb–O bonds in each surface cell. Making two such faces takes 2γ = 1.58 J/m², or 99 meV/Å². In PET-OMat the 10 faces run from 0.79 to 1.41 J/m².

By PET-OMat's energies the equilibrium crystal has the most area on (001) (29% of its area), (110) (25%) and (111) (17%), with a mean of 0.99 J/m².

## Limits

The faces are clean, in vacuum and at 0 K, and have the crystal's own composition. A rearrangement that one shake missed, a reconstruction in a larger cell, another termination or adsorbed molecules could lower them. F1-491, which stands for 17% of the weight at 300 K, has no slab in DFT. The shape lacks (116), which gave no usable slab and might take a share of it. In PET-OMat an atom moves over 2 Å on (105), which may be a reaction. DFT didn't check that, and the ranking depends on it. (001) has no DFT value, since its run didn't finish. PET-OMat's values have no error bar, and it has no explicit spins, though this crystal is a magnet. Spin–orbit coupling is left out, though it is strong in Pb.


The potential's γ falls with the slab's thickness, on (001) from 0.96 J/m² at 60 atoms to 0.76 at 180, probably as DFT's crystal
  isn't at the potential's own minimum. So its γ are probably too low, and its ranking is rough.

## Warnings and later runs

These are from the report's output for this calculation, and apply here too.

In a thicker slab, with no shake, PET-OMat's γ goes from 0.96 to 0.76 J/m² on (001) (60 to 180 atoms), so its ranking is unsure, and so is the shape.

On (001) the potential's γ falls by about as much with each added repeat. So the slabs' insides probably relax below the crystal that γ is measured from, which makes the potential's γ too low.
